# Adsorption of small molecules: TiMn2Se4O2, polymorph S24

The nominal charges in TiMn2Se4O2 are Ti +4, Mn +4, Se -2 and O -2.

## Set-up

The slabs are cut from polymorph S24, as DFT relaxed it. Its indices are those of the surface energies.

The adsorption energy is E = E_both − E_slab − E_molecule, which is negative where the molecule binds. It bears on how the crystal takes to air, and on its use as a sensor or a catalyst.

The face is (0 −1 −1), on its best cut. It is the upper side of the (011) slab, whose other side differs and isn't searched. It is in a slab of 108 atoms whose surface cell is 7.40 by 16.42 Å at 94.4°, with one molecule in it. The sites are searched in PET-MAD, an open machine-learned potential trained on r²SCAN, with the D3 dispersion correction added. D3 alone treats Mn as Cu. In each try the molecule is turned at random, lowered at a random place until it touches, and relaxed together with 8 of the slab's atoms. Those over 4 Å under the top are held. So are the magnetic atoms and their nearest neighbours, out to 1.15 times each one's shortest distance, where PET-OMat had relaxed them, since PET-MAD has no spin. Any binding to them is therefore unsure, in either direction. Water is also started split, as OH and H. A molecule counts as split if its own bonds have changed. After each try the molecule is taken away and the face relaxed again. If that lies over 0.05 eV under the clean face, the molecule has also set off a change of the face, and E_slab is the changed face's energy. A try doesn't count if it gains over 6 eV, if it only swaps an H with the slab, or if the molecule or a piece of it ends over 4.5 Å from the slab.

## The search

PET-MAD returned −733.8860 eV for the clean slab, and the following for the molecules alone.

| Molecule | Energy (eV) | Bonds (Å) |
| --- | --- | --- |
| H₂O | −15.3019 | O–H 0.96, O–H 0.96 |
| CO₂ | −24.7570 | C–O 1.16, C–O 1.16 |
| CO | −16.0395 | O–C 1.13 |
| NH₃ | −20.7768 | N–H 1.01, N–H 1.01, N–H 1.01 |

### H₂O

The contacts are the shortest distance from each of the molecule's elements to the slab, and name the molecule's atom first. The height is its mean above the face's outermost atom.

| Started | Ended | Energy (eV) | E_slab (eV) | Adsorption energy (eV) | Its bonds (Å) | Closest contacts (Å) | Height (Å) | Face's largest move (Å) | Counts |
| --- | --- | --- | --- | --- | --- | --- | --- | --- | --- |
| whole | whole | −750.1747 | −733.8860 | −0.987 | O–H 0.97, O–H 0.97 | O–Ti 2.16, H–O 2.42 | 0.03 | 0.45 | yes, though still falling |
| whole | whole | −750.1734 | −733.8860 | −0.985 | O–H 0.97, O–H 0.97 | O–Ti 2.17, H–O 2.51 | −0.03 | 0.12 | yes |
| whole | whole | −750.0923 | −733.8860 | −0.904 | O–H 0.96, O–H 0.98 | H–O 1.86, O–Ti 2.18 | 0.93 | 0.13 | yes |
| whole | whole | −750.0915 | −733.8860 | −0.904 | O–H 0.96, O–H 0.98 | H–O 1.90, O–Ti 2.18 | 0.93 | 0.13 | yes |
| whole | whole | −749.4874 | −733.8860 | −0.299 | O–H 0.96, O–H 0.97 | H–Se 2.59, O–Se 2.88 | −0.96 | 0.04 | yes |
| whole | whole | −749.4812 | −733.8860 | −0.293 | O–H 0.96, O–H 0.96 | O–Se 2.86, H–Se 3.00 | −1.18 | 0.10 | yes |
| split | whole | −749.3446 | −733.8860 | −0.157 | O–H 0.96, O–H 0.96 | H–Se 2.79, O–Se 3.54 | 2.27 | 0.04 | yes |
| whole | whole | −749.3408 | −733.8860 | −0.153 | O–H 0.96, O–H 0.96 | H–Se 2.75, O–Se 3.60 | 1.65 | 0.04 | yes |
| whole | whole | −749.3402 | −733.8860 | −0.152 | O–H 0.96, O–H 0.96 | H–Se 2.73, O–Se 3.56 | 2.27 | 0.04 | yes |
| whole | whole | −749.3087 | −733.8860 | −0.121 | O–H 0.96, O–H 0.96 | H–Se 3.11, O–Se 3.67 | 1.73 | 0.03 | yes |
| whole | whole | −749.2764 | −733.8860 | −0.088 | O–H 0.96, O–H 0.96 | H–Se 2.92, O–Se 3.52 | 0.22 | 0.03 | yes |
| whole | whole | −749.2628 | −733.8860 | −0.075 | O–H 0.96, O–H 0.96 | H–Se 2.63, O–Se 3.55 | 0.33 | 0.04 | yes |
| whole | whole | −749.2490 | −733.8860 | −0.061 | O–H 0.96, O–H 0.96 | H–Se 2.82, O–Se 3.54 | 0.48 | 0.02 | yes |
| whole | whole | −749.2329 | −733.8860 | −0.045 | O–H 0.96, O–H 0.96 | H–Se 2.62, O–Se 3.56 | 0.65 | 0.03 | yes |
| whole | whole | −749.1972 | −733.8860 | −0.009 | O–H 0.96, O–H 0.96 | H–Se 3.22, O–Se 3.78 | 0.32 | 0.03 | yes |
| split | split | −749.2170 | −734.3599 | 0.445 | O–H 0.97 | H–Se 1.47, O–Se 1.84 | −1.56 | 1.60 | yes |
| split | split | −748.8435 | −734.0948 | 0.553 | O–H 0.96 | H–Se 1.48, O–Se 1.84 | −1.59 | 1.35 | yes |
| split | split | −748.8036 | −734.0949 | 0.593 | O–H 0.96 | H–Se 1.48, O–Se 1.85 | −1.48 | 1.36 | yes |
| split | split | −748.3144 | −733.8860 | 0.874 | O–H 0.97 | H–Mn 1.52, O–Se 1.85 | −2.23 | 0.07 | yes |
| split | split | −748.2954 | −733.8860 | 0.893 | O–H 0.97 | H–Mn 1.51, O–Se 1.85 | −2.21 | 0.07 | yes |
| split | split | −748.4988 | −734.0939 | 0.897 | O–H 0.97 | H–Se 1.47, O–Se 1.87 | −0.89 | 1.44 | yes |
| split | split | −748.3122 | −734.0950 | 1.085 | O–H 0.97 | H–Se 1.48, O–Se 1.86 | −2.10 | 1.31 | yes |
| split | split | −748.0193 | −733.8860 | 1.169 | O–H 0.97 | H–Mn 1.52, O–Se 1.85 | −1.48 | 0.53 | yes |
| split | split | −748.1934 | −734.0947 | 1.203 | O–H 0.97 | H–Se 1.50, O–Se 1.84 | −1.25 | 1.44 | yes |
| split | split | −748.0133 | −734.0947 | 1.383 | O–H 0.98 | H–Se 1.48, O–Se 1.86 | −1.56 | 1.44 | yes |
| split | split | −747.7991 | −733.8860 | 1.389 | O–H 0.98 | H–Se 1.48, O–Se 1.83 | −0.58 | 0.42 | yes |
| split | split | −747.7657 | −733.8860 | 1.422 | O–H 0.96 | H–O 1.01, O–Ti 1.87 | −0.59 | 0.99 | yes |
| split | split | −746.9421 | −733.8860 | 2.246 | O–H 1.00 | H–Ti 1.75, O–Se 1.82 | −0.33 | 0.53 | yes |

### CO₂

| Started | Ended | Energy (eV) | E_slab (eV) | Adsorption energy (eV) | Its bonds (Å) | Closest contacts (Å) | Height (Å) | Face's largest move (Å) | Counts |
| --- | --- | --- | --- | --- | --- | --- | --- | --- | --- |
| whole | whole | −759.2745 | −733.8860 | −0.631 | C–O 1.15, C–O 1.17 | O–Ti 2.49, C–O 2.60 | 1.06 | 0.10 | yes |
| whole | whole | −759.2643 | −733.8860 | −0.621 | C–O 1.15, C–O 1.17 | O–Ti 2.47, C–O 2.68 | 0.91 | 0.08 | yes |
| whole | whole | −759.0868 | −733.8860 | −0.444 | C–O 1.16, C–O 1.16 | O–Ti 2.57, C–Ti 3.34 | 2.79 | 0.07 | yes |
| whole | whole | −759.0303 | −733.8860 | −0.387 | C–O 1.16, C–O 1.16 | O–Se 3.63, C–Se 3.73 | 1.41 | 0.07 | yes |
| whole | whole | −759.0260 | −733.8860 | −0.383 | C–O 1.16, C–O 1.16 | C–Se 3.71, O–Se 3.77 | 1.50 | 0.04 | yes |
| whole | whole | −758.9746 | −733.8860 | −0.332 | C–O 1.16, C–O 1.16 | O–Se 3.47, C–Se 3.99 | 0.27 | 0.02 | yes |
| whole | whole | −758.9601 | −733.8860 | −0.317 | C–O 1.16, C–O 1.16 | C–Se 3.75, O–Se 3.84 | 0.77 | 0.03 | yes |
| whole | whole | −758.9490 | −733.8860 | −0.306 | C–O 1.16, C–O 1.16 | O–Se 3.41, C–Se 3.69 | 2.98 | 0.04 | yes |
| whole | whole | −758.9482 | −733.8860 | −0.305 | C–O 1.16, C–O 1.16 | O–Se 3.94, C–Se 3.98 | 0.97 | 0.02 | yes |
| whole | whole | −758.9451 | −733.8860 | −0.302 | C–O 1.16, C–O 1.16 | C–Se 3.49, O–Se 3.59 | 0.37 | 0.02 | yes |
| whole | whole | −758.9429 | −733.8860 | −0.300 | C–O 1.16, C–O 1.16 | C–Se 3.55, O–Se 3.64 | 2.92 | 0.03 | yes |
| whole | whole | −758.9101 | −733.8860 | −0.267 | C–O 1.16, C–O 1.16 | O–Se 3.84, C–Se 4.17 | 3.32 | 0.04 | yes |
| whole | whole | −758.9094 | −733.8860 | −0.266 | C–O 1.16, C–O 1.16 | O–Se 3.82, C–Se 4.42 | 1.46 | 0.05 | yes |
| whole | whole | −758.9055 | −733.8860 | −0.262 | C–O 1.16, C–O 1.16 | O–Se 4.04, C–Se 4.34 | 1.73 | 0.03 | yes |

### CO

| Started | Ended | Energy (eV) | E_slab (eV) | Adsorption energy (eV) | Its bonds (Å) | Closest contacts (Å) | Height (Å) | Face's largest move (Å) | Counts |
| --- | --- | --- | --- | --- | --- | --- | --- | --- | --- |
| whole | whole | −750.4463 | −733.8860 | −0.521 | O–C 1.12 | C–Ti 2.36, O–Ti 3.46 | 0.87 | 0.09 | yes |
| whole | whole | −750.4041 | −733.8860 | −0.479 | O–C 1.13 | C–Ti 2.34, O–O 3.15 | 2.40 | 0.08 | yes |
| whole | whole | −750.1090 | −733.8860 | −0.184 | O–C 1.13 | O–Ti 2.70, C–Se 3.58 | 0.60 | 0.06 | yes |
| whole | whole | −750.1043 | −733.8860 | −0.179 | O–C 1.13 | C–Se 3.52, O–Se 3.76 | −0.61 | 0.08 | yes |
| whole | whole | −750.0788 | −733.8860 | −0.153 | O–C 1.13 | C–Se 3.44, O–Se 4.00 | −0.35 | 0.07 | yes, though still falling |
| whole | whole | −750.0708 | −733.8860 | −0.145 | O–C 1.13 | C–Se 3.53, O–Se 3.79 | 2.98 | 0.03 | yes |
| whole | whole | −750.0663 | −733.8860 | −0.141 | O–C 1.13 | C–Se 3.76, O–Se 3.80 | 1.34 | 0.05 | yes |
| whole | whole | −750.0543 | −733.8860 | −0.129 | O–C 1.13 | C–Se 3.66, O–Se 3.80 | 1.97 | 0.05 | yes |
| whole | whole | −750.0540 | −733.8860 | −0.129 | O–C 1.13 | O–Se 3.67, C–Se 3.67 | 2.96 | 0.03 | yes |
| whole | whole | −750.0390 | −733.8860 | −0.114 | O–C 1.13 | C–Se 3.51, O–Se 3.75 | 2.68 | 0.05 | yes |
| whole | whole | −750.0379 | −733.8860 | −0.112 | O–C 1.13 | O–Se 3.76, C–Se 3.85 | 1.06 | 0.08 | yes |
| whole | whole | −750.0269 | −733.8860 | −0.101 | O–C 1.13 | C–Se 4.38, O–Se 5.16 | 1.66 | 0.04 | yes |
| whole | whole | −750.0069 | −733.8860 | −0.081 | O–C 1.13 | C–Se 5.07, O–Se 5.57 | 2.10 | 0.03 | no: it left the face |
| whole | whole | −749.9807 | −733.8860 | −0.055 | O–C 1.13 | O–Se 3.71, C–Se 3.91 | 0.72 | 0.03 | yes |

### NH₃

| Started | Ended | Energy (eV) | E_slab (eV) | Adsorption energy (eV) | Its bonds (Å) | Closest contacts (Å) | Height (Å) | Face's largest move (Å) | Counts |
| --- | --- | --- | --- | --- | --- | --- | --- | --- | --- |
| whole | whole | −755.8051 | −733.8860 | −1.142 | N–H 1.01, N–H 1.01, N–H 1.02 | N–Ti 2.24, H–O 2.53 | 0.50 | 0.12 | yes |
| whole | whole | −755.1244 | −733.8860 | −0.462 | N–H 1.01, N–H 1.01, N–H 1.01 | N–Se 2.70, H–Se 2.88 | −0.96 | 0.07 | yes |
| whole | whole | −755.0967 | −733.8860 | −0.434 | N–H 1.01, N–H 1.01, N–H 1.01 | N–Se 2.73, H–Se 2.84 | −0.88 | 0.07 | yes |
| whole | whole | −755.4769 | −734.4536 | −0.247 | N–H 1.01, N–H 1.01, N–H 1.01 | H–Se 2.97, N–Se 3.41 | −0.87 | 1.62 | yes |
| whole | whole | −754.8942 | −733.8860 | −0.231 | N–H 1.01, N–H 1.01, N–H 1.02 | H–O 2.17, N–O 3.18 | 1.08 | 0.02 | yes |
| whole | whole | −754.8835 | −733.8860 | −0.221 | N–H 1.01, N–H 1.01, N–H 1.02 | H–O 2.14, N–O 3.15 | 2.77 | 0.06 | yes |
| whole | whole | −754.8086 | −733.8860 | −0.146 | N–H 1.01, N–H 1.01, N–H 1.01 | H–Se 2.85, N–Se 3.76 | 2.70 | 0.04 | yes |
| whole | whole | −754.7956 | −733.8860 | −0.133 | N–H 1.01, N–H 1.01, N–H 1.01 | H–Se 3.13, N–Se 3.48 | 1.65 | 0.05 | yes |
| whole | whole | −754.7781 | −733.8860 | −0.115 | N–H 1.01, N–H 1.01, N–H 1.01 | H–Se 3.14, N–Se 3.58 | 2.94 | 0.03 | yes |
| whole | whole | −754.7634 | −733.8860 | −0.101 | N–H 1.01, N–H 1.01, N–H 1.01 | H–Se 3.25, N–Se 3.56 | 0.36 | 0.03 | yes |
| whole | whole | −754.7495 | −733.8860 | −0.087 | N–H 1.01, N–H 1.01, N–H 1.01 | H–Se 3.31, N–Se 3.87 | 1.94 | 0.05 | yes |
| whole | whole | −754.7486 | −733.8860 | −0.086 | N–H 1.01, N–H 1.01, N–H 1.01 | H–Se 3.29, N–Se 3.90 | 0.95 | 0.03 | yes |
| whole | whole | −754.7213 | −733.8860 | −0.058 | N–H 1.01, N–H 1.01, N–H 1.01 | H–Se 3.22, N–Se 4.10 | 1.06 | 0.04 | yes |
| whole | whole | −754.7089 | −733.8860 | −0.046 | N–H 1.01, N–H 1.01, N–H 1.01 | H–Se 3.25, N–Se 3.53 | 1.00 | 0.04 | yes |

For the most strongly bound try, NH₃, E = −755.8051 − (−733.8860) − (−20.7768) = −1.142 eV. The whole search took 16 minutes on a machine with 60 CPU cores.

## Result

| Molecule | PET-MAD (eV) | Closest contacts (Å) |
| --- | --- | --- |
| NH₃ | −1.14 | N–Ti 2.24, H–O 2.53 |
| H₂O | −0.99 or lower | O–Ti 2.16, H–O 2.42 |
| CO₂ | −0.63 | O–Ti 2.49, C–O 2.60 |
| CO | −0.52 | C–Ti 2.36, O–Ti 3.46 |
| H₂O, split | 0.44 | H–Se 1.47, O–Se 1.84 |

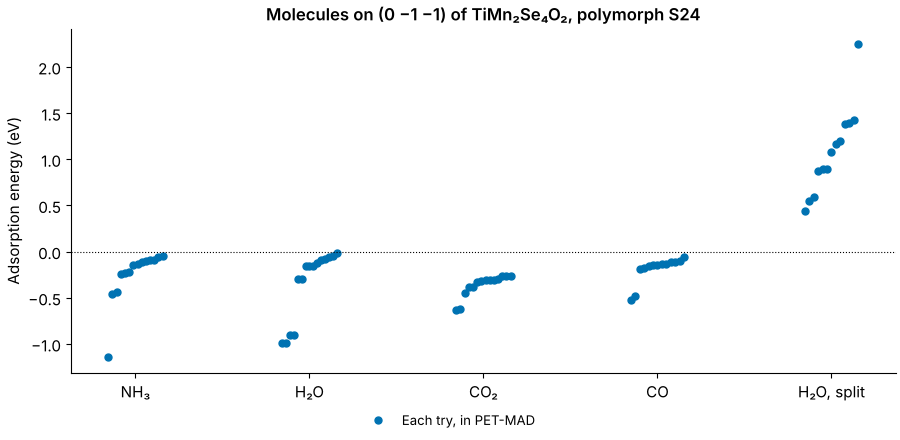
The adsorption energy at the end of each try that counts. Below zero the molecule is bound.

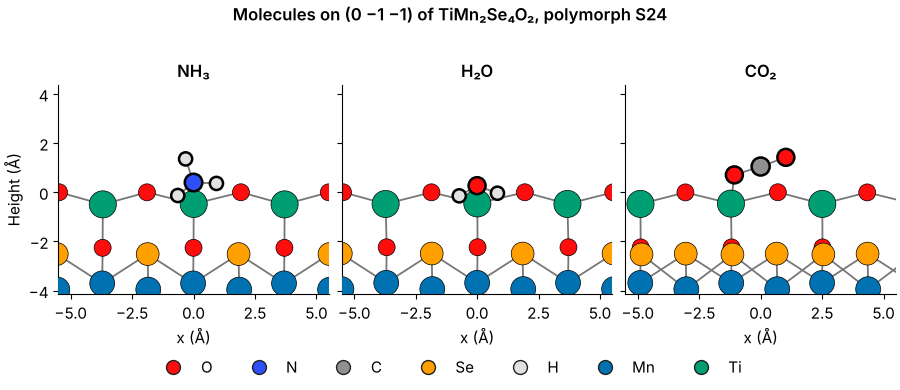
The geometries of the most strongly bound molecules in PET-MAD, seen along y, with a slice of the slab 7.2 Å deep. The molecule's atoms have heavy outlines and are drawn in front, and heights are from the face's outermost atom, which can lie outside the slice.

## Limits

These are static energies at 0 K for one molecule in each cell, with no zero-point energy or entropy. No barrier to splitting was calculated, and a search from random starts can miss the lowest site. Molecules with a spin, such as O₂, were left out, as PET-MAD has none. CO₂ was only started straight, and its lowest try stayed nearly so. Bent and bonded to the face, it might bind far more strongly. The lowest try of H₂O hadn't finished relaxing, so its energy is an upper bound in PET-MAD. Under H₂O, split, an atom of the face moves 1.6 Å. No try has a value in DFT, so these have no error bar.

## Warnings and later runs

These are from the report's output for this calculation, and apply here too.

PET-MAD usually overbinds CO₂. On other faces, DFT bound it more weakly in 95% of 257 checks, by a median of 0.15 eV, or 28%.
